# Powder patterns and thermal motion: Rb3Cu2SeBr3, polymorph S1

DFT here is VASP in r²SCAN+rVV10.

The nominal charges in Rb3Cu2SeBr3 are Rb +1, Cu +1, Se -2 and Br -1.

The phonons here are calculated in the learned interatomic potential that was used for the structure search.

A powder pattern is how a laboratory would recognise the phase. The lines' places follow from the cell by Bragg's law, λ = 2d sin θ, and their strengths from the structure factor F = Σ f·exp(−2π² g·U·g)·exp(2πi g·r), summed over the atoms. Here g is the reciprocal vector of length 1/d, r an atom's place, U its tensor of mean square displacements, and f its scattering strength. For X-rays f starts at the atomic number and falls with sin θ/λ, and for neutrons it's a fixed length, which doesn't grow with the atomic number. Both come from standard tables for neutral, natural atoms. The wavelength is set to λ = 1.5406 Å (copper Kα₁) throughout.

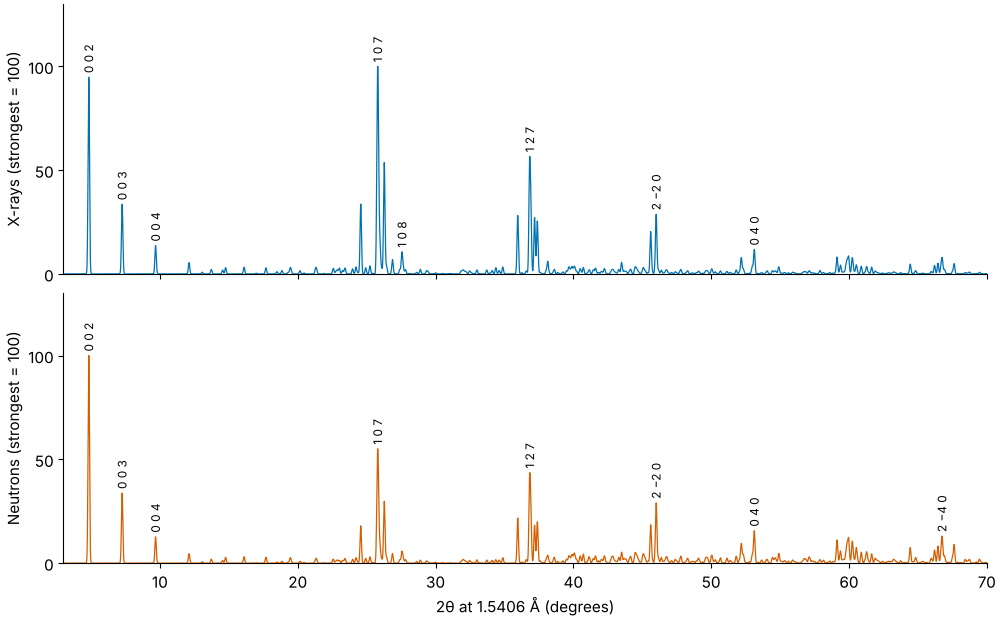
The calculated powder pattern of S1, for X-rays (top) and neutrons (bottom). Lines are given a full width of 0.12°, and some strong peaks are labelled, in the conventional cell of S1, by the reflection that adds the most at their top.

## Polymorph S1

DFT's static cell, in P1, has a = 4.775, b = 6.845 and c = 36.320 Å, with α = 90.0°, β = 91.4° and γ = 90.0°. The thermal strain comes from the learned potential's phonons in twelve strained cells. To first order it is the elastic compliance times Σ E·γ/V, where E is a mode's energy with its zero-point part, γ its Grüneisen tensor and V the volume. At 300 K that gives 0.76%, 0.64% and 0.59% along a, b and c. The cell then has a = 4.811, b = 6.889 and c = 36.538 Å, with α = 90.0°, β = 92.7° and γ = 90.0°, which is 1.9% larger in volume. The fractional coordinates are left as DFT's.

### Thermal motion

An atom of mass m has U = Σ E·e·e*/(m·ω²), averaged over the mesh's wave vectors and summed over the branches, where E is a mode's energy with its zero-point part and e the atom's part of its eigenvector. These come from the learned potential's harmonic phonons, on a mesh of 16×12×2. A finite mesh misses a little of the longest waves' motion. At 300 K the distinct sites have the following, in Å², with B = 8π²U for the mean.

| Element and Wyckoff letter | x | y | z | Least U | Middle | Greatest | Mean U | B |
| --- | --- | --- | --- | --- | --- | --- | --- | --- |
| Cu a | 0.5141 | 0.5043 | 0.8620 | 0.0163 | 0.0171 | 0.0237 | 0.0190 | 1.50 |
| Cu a | 0.5400 | 0.0174 | 0.9611 | 0.0155 | 0.0233 | 0.0367 | 0.0252 | 1.99 |
| Cu a | 0.4836 | 0.3435 | 0.9242 | 0.0160 | 0.0218 | 0.0425 | 0.0268 | 2.11 |
| Cu a | 0.0520 | 0.0043 | 0.9927 | 0.0159 | 0.0172 | 0.0239 | 0.0190 | 1.50 |
| Cu a | 0.0266 | 0.5172 | 0.8938 | 0.0153 | 0.0234 | 0.0368 | 0.0252 | 1.99 |
| Cu a | 0.5731 | 0.7166 | 0.9168 | 0.0164 | 0.0214 | 0.0377 | 0.0252 | 1.99 |
| Cu a | 0.0828 | 0.8438 | 0.9305 | 0.0161 | 0.0218 | 0.0423 | 0.0267 | 2.11 |
| Cu a | 0.9929 | 0.2163 | 0.9379 | 0.0164 | 0.0212 | 0.0381 | 0.0252 | 1.99 |
| Se a | 0.7891 | 0.2261 | 0.8796 | 0.0152 | 0.0184 | 0.0216 | 0.0184 | 1.45 |
| Se a | 0.7771 | 0.7261 | 0.9750 | 0.0150 | 0.0183 | 0.0218 | 0.0184 | 1.45 |
| Se a | 0.2450 | 0.7975 | 0.8704 | 0.0155 | 0.0172 | 0.0213 | 0.0180 | 1.42 |
| Se a | 0.3207 | 0.2976 | 0.9843 | 0.0156 | 0.0172 | 0.0213 | 0.0180 | 1.43 |
| Br a | 0.0016 | 0.9823 | 0.1922 | 0.0272 | 0.0302 | 0.0311 | 0.0295 | 2.33 |
| Br a | 0.0174 | 0.9834 | 0.3267 | 0.0270 | 0.0303 | 0.0308 | 0.0294 | 2.32 |
| Br a | 0.5639 | 0.4799 | 0.7948 | 0.0175 | 0.0267 | 0.0456 | 0.0299 | 2.36 |
| Br a | 0.5599 | 0.4823 | 0.6627 | 0.0272 | 0.0304 | 0.0311 | 0.0296 | 2.33 |
| Br a | 0.0408 | 0.9836 | 0.4616 | 0.0269 | 0.0302 | 0.0314 | 0.0295 | 2.33 |
| Br a | 0.9993 | 0.9799 | 0.0599 | 0.0173 | 0.0267 | 0.0457 | 0.0299 | 2.36 |
| Br a | 0.4910 | 0.4830 | 0.2583 | 0.0270 | 0.0304 | 0.0326 | 0.0300 | 2.37 |
| Br a | 0.5201 | 0.4836 | 0.3934 | 0.0270 | 0.0303 | 0.0313 | 0.0295 | 2.33 |
| Br a | 0.1132 | 0.9813 | 0.7323 | 0.0261 | 0.0296 | 0.0394 | 0.0317 | 2.50 |
| Br a | 0.0703 | 0.9830 | 0.5967 | 0.0270 | 0.0303 | 0.0327 | 0.0300 | 2.37 |
| Br a | 0.5434 | 0.4834 | 0.5282 | 0.0271 | 0.0303 | 0.0309 | 0.0294 | 2.32 |
| Br a | 0.4490 | 0.4812 | 0.1226 | 0.0261 | 0.0295 | 0.0390 | 0.0316 | 2.49 |
| Rb a | 0.5543 | 0.9834 | 0.5291 | 0.0264 | 0.0297 | 0.0313 | 0.0291 | 2.30 |
| Rb a | 0.5078 | 0.9830 | 0.2594 | 0.0265 | 0.0298 | 0.0301 | 0.0288 | 2.27 |
| Rb a | 0.0644 | 0.4813 | 0.7297 | 0.0266 | 0.0310 | 0.0316 | 0.0298 | 2.35 |
| Rb a | 0.5282 | 0.9836 | 0.3941 | 0.0264 | 0.0296 | 0.0305 | 0.0288 | 2.28 |
| Rb a | 0.4980 | 0.9813 | 0.1251 | 0.0266 | 0.0309 | 0.0316 | 0.0297 | 2.34 |
| Rb a | 0.9173 | 0.4752 | 0.0545 | 0.0237 | 0.0253 | 0.0582 | 0.0357 | 2.82 |
| Rb a | 0.0532 | 0.4830 | 0.5955 | 0.0266 | 0.0299 | 0.0301 | 0.0289 | 2.28 |
| Rb a | 0.0067 | 0.4834 | 0.3259 | 0.0264 | 0.0298 | 0.0312 | 0.0291 | 2.30 |
| Rb a | 0.5884 | 0.9823 | 0.6643 | 0.0264 | 0.0295 | 0.0340 | 0.0300 | 2.37 |
| Rb a | 0.0326 | 0.4836 | 0.4608 | 0.0264 | 0.0297 | 0.0305 | 0.0289 | 2.28 |
| Rb a | 0.6452 | 0.9755 | 0.8002 | 0.0240 | 0.0250 | 0.0587 | 0.0359 | 2.83 |
| Rb a | 0.9733 | 0.4823 | 0.1906 | 0.0263 | 0.0295 | 0.0337 | 0.0299 | 2.36 |

| T (K) | Mean U of Cu | Mean U of Se | Mean U of Br | Mean U of Rb |
| --- | --- | --- | --- | --- |
| 0 | 0.0030 | 0.0021 | 0.0033 | 0.0032 |
| 100 | 0.0085 | 0.0065 | 0.0104 | 0.0105 |
| 200 | 0.0162 | 0.0123 | 0.0201 | 0.0204 |
| 300 | 0.0240 | 0.0182 | 0.0300 | 0.0304 |
| 400 | 0.0319 | 0.0242 | 0.0399 | 0.0404 |
| 600 | 0.0478 | 0.0362 | 0.0597 | 0.0605 |
| 900 | 0.0715 | 0.0542 | 0.0895 | 0.0907 |

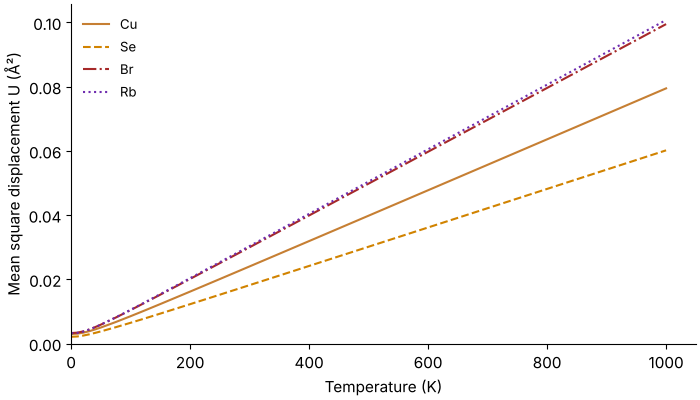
The harmonic mean square displacement along one direction in S1, averaged over directions and over each element's atoms. What remains at 0 K is zero-point motion.

### The strongest X-ray line, worked through

For 0 0 2, d = 18.2489 Å, so 2θ = 4.84° and sin θ/λ = 0.0274 per Å. Each element's sum is over its atoms in the calculated cell of 36, and holds their phases and thermal factors.

| Element | f (electrons) | Sum, real part | Imaginary part |
| --- | --- | --- | --- |
| Cu | 28.82 | 4.376 | −5.663 |
| Se | 33.77 | 1.929 | −2.499 |
| Br | 34.78 | −1.425 | 1.843 |
| Rb | 36.65 | −1.363 | 1.763 |

Adding f times each sum gives |F| = 150.2 electrons. The line's strength is |F|² times the number of equivalent reflections, 2, times the Lorentz and polarisation factor (1 + cos²2θ)/(sin²θ·cos θ) = 1119.5. Neutrons have the same form without the factor 1 + cos²2θ.

### Lines

From 2θ = 3.1° to 70°, 189 distinct reflections reach 1% of the strongest for X-rays or for neutrons. These are the 150 strongest. Reflections that overlap are listed apart.

| h k l | d (Å) | 2θ (°) | Equivalents | X-ray F (electrons) | X-ray strength (strongest = 100) | Neutron F (fm) | Neutron strength (strongest = 100) |
| --- | --- | --- | --- | --- | --- | --- | --- |
| 0 0 2 | 18.2489 | 4.84 | 2 | 150.2 | 100.0 | 48.8 | 100.0 |
| 0 0 3 | 12.1659 | 7.26 | 2 | 134.2 | 35.4 | 42.5 | 33.7 |
| 0 0 4 | 9.1245 | 9.69 | 2 | 114.3 | 14.4 | 34.7 | 12.7 |
| 0 0 5 | 7.2996 | 12.12 | 2 | 90.9 | 5.8 | 26.0 | 4.6 |
| 0 0 6 | 6.0830 | 14.55 | 2 | 63.3 | 1.9 | 16.7 | 1.3 |
| 0 1 −3 | 5.9947 | 14.77 | 2 | 58.9 | 1.6 | 17.6 | 1.4 |
| 0 1 3 | 5.9946 | 14.77 | 2 | 58.9 | 1.6 | 17.6 | 1.4 |
| 0 1 −4 | 5.4981 | 16.11 | 2 | 66.4 | 1.7 | 20.1 | 1.6 |
| 0 1 4 | 5.4980 | 16.11 | 2 | 66.3 | 1.7 | 20.1 | 1.5 |
| 0 1 −5 | 5.0102 | 17.69 | 2 | 69.7 | 1.6 | 21.0 | 1.4 |
| 0 1 5 | 5.0101 | 17.69 | 2 | 69.6 | 1.6 | 21.0 | 1.4 |
| 1 0 −2 | 4.7024 | 18.86 | 2 | 77.7 | 1.7 | 17.7 | 0.9 |
| 0 1 −6 | 4.5598 | 19.45 | 2 | 70.5 | 1.3 | 20.8 | 1.1 |
| 0 1 6 | 4.5598 | 19.45 | 2 | 70.5 | 1.3 | 20.8 | 1.1 |
| 1 0 −3 | 4.5435 | 19.52 | 2 | 74.3 | 1.5 | 17.6 | 0.8 |
| 1 0 3 | 4.3998 | 20.17 | 2 | 81.8 | 1.7 | 19.0 | 0.9 |
| 1 0 4 | 4.1722 | 21.28 | 2 | 89.8 | 1.8 | 20.3 | 0.9 |
| 0 1 −7 | 4.1575 | 21.35 | 2 | 76.8 | 1.3 | 21.1 | 1.0 |
| 0 1 7 | 4.1574 | 21.36 | 2 | 76.9 | 1.3 | 21.1 | 1.0 |
| 1 0 −6 | 3.8604 | 23.02 | 2 | 125.8 | 3.0 | 26.5 | 1.3 |
| −1 1 3 | 3.7929 | 23.44 | 2 | 87.5 | 1.4 | 23.3 | 1.0 |
| 1 1 −3 | 3.7928 | 23.44 | 2 | 87.1 | 1.4 | 23.2 | 1.0 |
| 1 −1 3 | 3.7082 | 23.98 | 2 | 87.0 | 1.3 | 23.1 | 0.9 |
| 1 1 3 | 3.7080 | 23.98 | 2 | 86.8 | 1.3 | 23.0 | 0.9 |
| −1 1 4 | 3.6704 | 24.23 | 2 | 102.6 | 1.8 | 27.4 | 1.3 |
| 1 1 −4 | 3.6703 | 24.23 | 2 | 102.4 | 1.8 | 27.3 | 1.3 |
| 1 0 −7 | 3.6196 | 24.57 | 2 | 466.0 | 35.5 | 103.1 | 18.0 |
| 1 −1 4 | 3.5688 | 24.93 | 2 | 99.7 | 1.6 | 26.4 | 1.2 |
| 1 1 4 | 3.5687 | 24.93 | 2 | 99.5 | 1.6 | 26.4 | 1.1 |
| −1 1 5 | 3.5256 | 25.24 | 2 | 114.6 | 2.0 | 30.5 | 1.5 |
| 1 1 −5 | 3.5256 | 25.24 | 2 | 114.8 | 2.0 | 30.6 | 1.5 |
| 1 0 7 | 3.4539 | 25.77 | 2 | 692.6 | 70.9 | 156.5 | 37.8 |
| 0 2 0 | 3.4445 | 25.84 | 2 | 655.7 | 63.2 | 144.8 | 32.2 |
| 0 2 −1 | 3.4293 | 25.96 | 2 | 224.5 | 7.3 | 52.4 | 4.2 |
| 0 2 1 | 3.4293 | 25.96 | 2 | 224.5 | 7.3 | 52.4 | 4.2 |
| 1 −1 5 | 3.4138 | 26.08 | 2 | 98.8 | 1.4 | 26.5 | 1.1 |
| 1 1 5 | 3.4137 | 26.08 | 2 | 99.1 | 1.4 | 26.6 | 1.1 |
| 1 0 −8 | 3.3893 | 26.27 | 2 | 579.7 | 47.7 | 128.3 | 24.5 |
| 0 2 −2 | 3.3848 | 26.31 | 2 | 196.5 | 5.5 | 46.6 | 3.2 |
| 0 2 2 | 3.3848 | 26.31 | 2 | 196.3 | 5.5 | 46.6 | 3.2 |
| −1 1 6 | 3.3677 | 26.44 | 2 | 117.4 | 1.9 | 31.2 | 1.4 |
| 1 1 −6 | 3.3676 | 26.45 | 2 | 118.5 | 2.0 | 31.4 | 1.5 |
| 0 2 −3 | 3.3143 | 26.88 | 2 | 156.1 | 3.3 | 38.3 | 2.1 |
| 0 2 3 | 3.3142 | 26.88 | 2 | 156.1 | 3.3 | 38.3 | 2.1 |
| 1 1 6 | 3.2512 | 27.41 | 2 | 94.9 | 1.2 | 24.7 | 0.8 |
| 1 0 8 | 3.2338 | 27.56 | 2 | 289.2 | 10.7 | 62.7 | 5.3 |
| 0 2 −4 | 3.2226 | 27.66 | 2 | 107.3 | 1.5 | 28.2 | 1.1 |
| 0 2 4 | 3.2225 | 27.66 | 2 | 107.5 | 1.5 | 28.2 | 1.1 |
| 1 1 7 | 3.0875 | 28.89 | 2 | 101.3 | 1.2 | 24.3 | 0.7 |
| 0 0 13 | 2.8075 | 31.85 | 2 | 119.1 | 1.3 | 25.1 | 0.7 |
| 1 0 −11 | 2.7925 | 32.02 | 2 | 118.4 | 1.3 | 31.9 | 1.0 |
| 1 0 −12 | 2.6265 | 34.11 | 2 | 122.4 | 1.2 | 33.0 | 1.0 |
| 0 0 14 | 2.6070 | 34.37 | 2 | 199.7 | 3.2 | 42.8 | 1.6 |
| −1 2 6 | 2.5702 | 34.88 | 2 | 150.3 | 1.7 | 38.8 | 1.3 |
| 1 2 −6 | 2.5701 | 34.88 | 2 | 150.3 | 1.7 | 38.8 | 1.3 |
| −1 2 7 | 2.4953 | 35.96 | 2 | 451.2 | 14.7 | 113.8 | 10.7 |
| 1 2 −7 | 2.4952 | 35.96 | 2 | 450.0 | 14.6 | 113.5 | 10.6 |
| 1 −2 7 | 2.4390 | 36.82 | 2 | 610.0 | 25.5 | 153.0 | 18.5 |
| 1 2 7 | 2.4389 | 36.82 | 2 | 610.8 | 25.6 | 153.1 | 18.5 |
| 0 0 15 | 2.4332 | 36.91 | 2 | 681.7 | 31.7 | 174.0 | 23.8 |
| −1 2 8 | 2.4159 | 37.19 | 2 | 460.9 | 14.3 | 108.1 | 9.1 |
| 1 2 −8 | 2.4159 | 37.19 | 2 | 462.4 | 14.4 | 108.6 | 9.2 |
| 2 0 −1 | 2.4053 | 37.36 | 2 | 320.2 | 6.8 | 70.3 | 3.8 |
| 2 0 0 | 2.4030 | 37.39 | 2 | 565.2 | 21.2 | 147.8 | 16.8 |
| 1 −2 8 | 2.3577 | 38.14 | 2 | 221.9 | 3.1 | 49.3 | 1.8 |
| 1 2 8 | 2.3576 | 38.14 | 2 | 223.0 | 3.2 | 49.6 | 1.8 |
| −1 1 13 | 2.3296 | 38.62 | 2 | 134.3 | 1.1 | 42.8 | 1.3 |
| 1 1 −13 | 2.3296 | 38.62 | 2 | 134.7 | 1.1 | 42.9 | 1.3 |
| 2 −1 1 | 2.2584 | 39.89 | 2 | 147.2 | 1.2 | 43.4 | 1.3 |
| 2 1 1 | 2.2584 | 39.89 | 2 | 148.4 | 1.3 | 43.7 | 1.3 |
| 1 −1 13 | 2.2462 | 40.11 | 2 | 138.0 | 1.1 | 43.8 | 1.3 |
| 1 1 13 | 2.2462 | 40.11 | 2 | 138.3 | 1.1 | 43.9 | 1.3 |
| −1 1 14 | 2.2140 | 40.72 | 2 | 151.7 | 1.3 | 49.1 | 1.6 |
| 1 1 −14 | 2.2140 | 40.72 | 2 | 152.4 | 1.3 | 49.3 | 1.6 |
| −1 2 11 | 2.1692 | 41.60 | 2 | 145.8 | 1.1 | 45.5 | 1.3 |
| 1 2 −11 | 2.1692 | 41.60 | 2 | 145.8 | 1.1 | 45.5 | 1.3 |
| 1 −1 14 | 2.1369 | 42.26 | 2 | 158.1 | 1.3 | 50.2 | 1.6 |
| 1 1 14 | 2.1368 | 42.26 | 2 | 158.5 | 1.3 | 50.3 | 1.6 |
| 1 1 −15 | 2.1071 | 42.89 | 2 | 137.1 | 0.9 | 47.6 | 1.4 |
| −1 1 15 | 2.1071 | 42.89 | 2 | 137.0 | 0.9 | 47.5 | 1.4 |
| 0 2 −14 | 2.0788 | 43.50 | 2 | 247.1 | 2.9 | 66.8 | 2.6 |
| 0 2 14 | 2.0787 | 43.50 | 2 | 249.4 | 2.9 | 67.5 | 2.7 |
| 1 −1 15 | 2.0357 | 44.47 | 2 | 133.2 | 0.8 | 45.8 | 1.2 |
| 1 1 15 | 2.0357 | 44.47 | 2 | 133.7 | 0.8 | 45.9 | 1.2 |
| 1 −2 12 | 2.0324 | 44.55 | 2 | 143.8 | 0.9 | 47.4 | 1.3 |
| 1 2 12 | 2.0323 | 44.55 | 2 | 143.3 | 0.9 | 47.2 | 1.3 |
| 1 1 −16 | 2.0082 | 45.11 | 2 | 141.3 | 0.9 | 47.9 | 1.3 |
| −1 1 16 | 2.0082 | 45.11 | 2 | 140.4 | 0.9 | 47.7 | 1.3 |
| 0 2 −15 | 1.9874 | 45.61 | 2 | 501.3 | 10.7 | 130.2 | 9.2 |
| 0 2 15 | 1.9873 | 45.61 | 2 | 501.5 | 10.7 | 130.2 | 9.2 |
| −2 2 1 | 1.9721 | 45.98 | 2 | 232.6 | 2.3 | 54.3 | 1.6 |
| 2 2 −1 | 1.9720 | 45.99 | 2 | 236.0 | 2.3 | 55.4 | 1.6 |
| 2 −2 0 | 1.9709 | 46.01 | 2 | 553.5 | 12.8 | 153.7 | 12.6 |
| 2 2 0 | 1.9708 | 46.02 | 2 | 553.2 | 12.8 | 153.6 | 12.6 |
| 1 −2 13 | 1.9559 | 46.39 | 2 | 146.3 | 0.9 | 47.7 | 1.2 |
| 1 2 13 | 1.9558 | 46.39 | 2 | 145.6 | 0.9 | 47.5 | 1.2 |
| 1 0 17 | 1.9268 | 47.13 | 2 | 138.6 | 0.8 | 47.8 | 1.2 |
| 1 0 18 | 1.8375 | 49.57 | 2 | 155.1 | 0.8 | 53.7 | 1.4 |
| −2 2 9 | 1.8001 | 50.67 | 2 | 152.5 | 0.8 | 53.2 | 1.3 |
| 2 2 −9 | 1.8001 | 50.67 | 2 | 152.4 | 0.8 | 53.2 | 1.3 |
| −2 2 10 | 1.7628 | 51.82 | 2 | 170.7 | 0.9 | 58.8 | 1.5 |
| 2 2 −10 | 1.7628 | 51.82 | 2 | 170.5 | 0.9 | 58.7 | 1.5 |
| 1 0 19 | 1.7555 | 52.05 | 2 | 162.3 | 0.8 | 56.3 | 1.4 |
| 2 0 −15 | 1.7514 | 52.18 | 2 | 498.9 | 7.8 | 142.0 | 8.7 |
| 0 2 −18 | 1.7474 | 52.31 | 2 | 162.6 | 0.8 | 52.5 | 1.2 |
| 0 2 18 | 1.7474 | 52.31 | 2 | 162.1 | 0.8 | 52.3 | 1.2 |
| 2 0 14 | 1.7269 | 52.98 | 2 | 312.0 | 2.9 | 81.8 | 2.8 |
| −2 2 11 | 1.7239 | 53.08 | 2 | 171.8 | 0.9 | 58.6 | 1.4 |
| 2 2 −11 | 1.7239 | 53.08 | 2 | 171.5 | 0.9 | 58.5 | 1.4 |
| 0 4 0 | 1.7223 | 53.14 | 2 | 595.1 | 10.7 | 174.7 | 12.8 |
| 2 0 −16 | 1.6947 | 54.07 | 2 | 213.7 | 1.3 | 57.9 | 1.4 |
| 1 0 20 | 1.6800 | 54.58 | 2 | 163.7 | 0.8 | 56.6 | 1.3 |
| 2 0 15 | 1.6710 | 54.90 | 2 | 351.6 | 3.5 | 103.6 | 4.3 |
| 1 0 −22 | 1.5914 | 57.90 | 2 | 255.3 | 1.6 | 63.2 | 1.5 |
| −2 2 15 | 1.5612 | 59.13 | 2 | 415.5 | 4.1 | 120.6 | 5.1 |
| 2 2 −15 | 1.5612 | 59.13 | 2 | 417.4 | 4.1 | 121.4 | 5.2 |
| −1 4 7 | 1.5552 | 59.38 | 2 | 304.2 | 2.2 | 88.8 | 2.8 |
| 1 4 −7 | 1.5552 | 59.38 | 2 | 303.4 | 2.2 | 88.4 | 2.7 |
| 1 0 22 | 1.5459 | 59.77 | 2 | 375.5 | 3.3 | 102.9 | 3.7 |
| 2 −2 14 | 1.5438 | 59.86 | 2 | 359.0 | 3.0 | 108.6 | 4.1 |
| 2 2 14 | 1.5438 | 59.86 | 2 | 360.2 | 3.0 | 108.8 | 4.1 |
| 1 −4 7 | 1.5413 | 59.97 | 2 | 421.3 | 4.1 | 125.4 | 5.4 |
| 1 4 7 | 1.5413 | 59.97 | 2 | 422.3 | 4.1 | 125.6 | 5.5 |
| −1 4 8 | 1.5354 | 60.22 | 2 | 351.4 | 2.8 | 101.7 | 3.6 |
| 1 4 −8 | 1.5354 | 60.22 | 2 | 351.5 | 2.8 | 101.8 | 3.6 |
| 3 0 −8 | 1.5343 | 60.27 | 2 | 399.6 | 3.6 | 115.9 | 4.6 |
| 3 0 6 | 1.5316 | 60.39 | 2 | 203.2 | 0.9 | 61.0 | 1.3 |
| 1 0 −23 | 1.5284 | 60.53 | 2 | 411.3 | 3.8 | 130.7 | 5.8 |
| 1 −4 8 | 1.5201 | 60.89 | 2 | 218.2 | 1.1 | 64.4 | 1.4 |
| 1 4 8 | 1.5201 | 60.89 | 2 | 220.3 | 1.1 | 65.1 | 1.4 |
| 3 0 7 | 1.5116 | 61.28 | 2 | 368.2 | 3.0 | 109.5 | 4.0 |
| 2 −2 15 | 1.5034 | 61.64 | 2 | 282.2 | 1.7 | 81.6 | 2.2 |
| 2 2 15 | 1.5034 | 61.64 | 2 | 283.6 | 1.7 | 82.1 | 2.2 |
| 1 0 −24 | 1.4699 | 63.21 | 2 | 179.3 | 0.7 | 62.0 | 1.2 |
| 1 2 −22 | 1.4447 | 64.44 | 2 | 354.5 | 2.5 | 108.1 | 3.6 |
| −1 2 22 | 1.4447 | 64.44 | 2 | 354.3 | 2.5 | 107.9 | 3.6 |
| 1 −2 22 | 1.4104 | 66.21 | 2 | 340.3 | 2.1 | 101.4 | 3.1 |
| 1 2 22 | 1.4104 | 66.21 | 2 | 342.2 | 2.2 | 102.0 | 3.1 |
| 0 4 −15 | 1.4058 | 66.45 | 2 | 385.0 | 2.7 | 116.9 | 4.1 |
| 0 4 15 | 1.4057 | 66.46 | 2 | 387.4 | 2.7 | 117.7 | 4.1 |
| −3 2 8 | 1.4015 | 66.68 | 2 | 319.8 | 1.9 | 92.3 | 2.5 |
| 3 2 −8 | 1.4015 | 66.68 | 2 | 316.8 | 1.8 | 91.0 | 2.5 |
| −2 4 1 | 1.4003 | 66.75 | 2 | 242.8 | 1.1 | 71.0 | 1.5 |
| 2 4 −1 | 1.4003 | 66.75 | 2 | 244.5 | 1.1 | 71.7 | 1.5 |
| 2 −4 0 | 1.3999 | 66.77 | 2 | 347.4 | 2.2 | 110.2 | 3.6 |
| 2 4 0 | 1.3998 | 66.77 | 2 | 347.7 | 2.2 | 110.1 | 3.6 |
| 1 2 −23 | 1.3970 | 66.92 | 2 | 249.8 | 1.1 | 74.5 | 1.6 |
| −1 2 23 | 1.3970 | 66.92 | 2 | 251.4 | 1.1 | 75.1 | 1.7 |
| 3 −2 7 | 1.3842 | 67.63 | 2 | 385.5 | 2.6 | 124.1 | 4.5 |
| 3 2 7 | 1.3841 | 67.63 | 2 | 382.2 | 2.6 | 122.7 | 4.4 |

## Limits

As a test, six supercells were drawn from the harmonic phonons' own distribution of displacements, with zero-point motion. This is the rms force that the harmonic constants miss in them, as a share of the whole, at the first of 100, 300 and 600 K where it passes 40%. The test's supercell is smaller than the phonons', and has harmonic constants of its own. A large share need not shift an element's mean frequency much.

| T (K) | All atoms of S1 | Cu | Se | Br | Rb |
| --- | --- | --- | --- | --- | --- |
| 600 | 50% | 52% | 41% | 51% | 52% |

Texture, absorption, anomalous scattering and diffuse scattering are left out. In S1 50% of the rms force at 600 K isn't harmonic, so its values at that temperature and above are rough. No separate long-range electric term is added to the phonons, so the splitting of longitudinal from transverse optical modes is missing at Γ and rough near it.
